# Adsorption of small molecules: Hf8GaMo4, polymorph F3

Hf8GaMo4 is treated as an alloy, with no charges.

## Set-up

The slabs are cut from polymorph F3, in its state F3-1, as DFT relaxed it. Its indices are those of the surface energies.

The adsorption energy is E = E_both − E_slab − E_molecule, which is negative where the molecule binds. It bears on how the crystal takes to air, and on its use as a sensor or a catalyst.

The face is (001), on its best cut. It is the upper side of the (001) slab, whose other side differs and isn't searched. It is in a slab of 52 atoms whose surface cell is 9.17 by 10.63 Å at 90.0°, with one molecule in it. The sites are searched in PET-MAD, an open machine-learned potential trained on r²SCAN, with the D3 dispersion correction added. D3 alone treats Mo as Ag. In each try the molecule is turned at random, lowered at a random place until it touches, and relaxed together with 24 of the slab's atoms. Those over 4 Å under the top are held. Water is also started split, as OH and H. A molecule counts as split if its own bonds have changed. After each try the molecule is taken away and the face relaxed again. If that lies over 0.05 eV under the clean face, the molecule has also set off a change of the face, and E_slab is the changed face's energy. A try doesn't count if it gains over 6 eV, if it only swaps an H with the slab, or if the molecule or a piece of it ends over 4.5 Å from the slab.

## The search

PET-MAD returned −450.1969 eV for the clean slab, and the following for the molecules alone.

| Molecule | Energy (eV) | Bonds (Å) |
| --- | --- | --- |
| H₂O | −15.3019 | O–H 0.96, O–H 0.96 |
| CO₂ | −24.7570 | C–O 1.16, C–O 1.16 |
| CO | −16.0395 | O–C 1.13 |
| NH₃ | −20.7768 | N–H 1.01, N–H 1.01, N–H 1.01 |

### H₂O

The contacts are the shortest distance from each of the molecule's elements to the slab, and name the molecule's atom first. The height is its mean above the face's outermost atom.

| Started | Ended | Energy (eV) | E_slab (eV) | Adsorption energy (eV) | Its bonds (Å) | Closest contacts (Å) | Height (Å) | Face's largest move (Å) | Counts |
| --- | --- | --- | --- | --- | --- | --- | --- | --- | --- |
| split | split | −468.4073 | −450.1969 | −2.909 | O–H 0.95 | O–Hf 1.89, H–Mo 1.90 | 1.49 | 0.55 | yes |
| split | split | −468.3503 | −450.1969 | −2.852 | O–H 0.95 | O–Hf 1.89, H–Mo 1.91 | 1.48 | 0.57 | yes |
| split | split | −468.2548 | −450.1969 | −2.756 | O–H 0.95 | H–Mo 1.84, O–Hf 1.89 | 1.83 | 0.44 | yes |
| split | split | −468.2503 | −450.1969 | −2.751 | O–H 0.95 | O–Hf 1.90, H–Mo 1.90 | 1.53 | 0.41 | yes |
| split | split | −468.1171 | −450.1969 | −2.618 | O–H 0.95 | H–Mo 1.88, O–Hf 1.90 | 1.70 | 0.41 | yes |
| split | split | −468.0229 | −450.1969 | −2.524 | O–H 0.96 | H–Mo 1.84, O–Hf 2.05 | 1.53 | 0.51 | yes |
| split | split | −467.9438 | −450.1969 | −2.445 | O–H 0.95 | H–Mo 1.86, O–Hf 1.90 | 1.65 | 0.44 | yes |
| split | split | −467.7549 | −450.1969 | −2.256 | O–H 0.95 | O–Hf 1.90, H–Ga 1.90 | 1.53 | 0.42 | yes, though still falling |
| split | split | −467.7414 | −450.1969 | −2.243 | O–H 0.95 | H–Hf 1.86, O–Hf 1.89 | 2.16 | 0.41 | yes |
| split | split | −467.7017 | −450.1969 | −2.203 | O–H 0.96 | H–Mo 1.86, O–Hf 2.04 | 0.96 | 0.45 | yes |
| split | split | −467.5422 | −450.1969 | −2.043 | O–H 0.96 | H–Hf 1.87, O–Hf 2.05 | 1.62 | 0.52 | yes |
| split | split | −467.4798 | −450.1969 | −1.981 | O–H 0.96 | H–Ga 1.92, O–Hf 2.06 | 1.27 | 0.68 | yes, though still falling |
| split | split | −467.1935 | −450.1969 | −1.695 | O–H 0.96 | H–Ga 1.74, O–Hf 2.05 | 1.39 | 0.58 | yes |
| split | split | −467.1330 | −450.1969 | −1.634 | O–H 0.96 | H–Hf 1.86, O–Hf 2.06 | 0.93 | 0.68 | yes |
| whole | whole | −466.7126 | −450.1969 | −1.214 | O–H 0.98, O–H 0.98 | O–Hf 2.26, H–Hf 2.62 | 1.99 | 0.32 | yes |
| whole | whole | −466.7087 | −450.1969 | −1.210 | O–H 0.97, O–H 0.98 | O–Hf 2.26, H–Hf 2.61 | 2.00 | 0.38 | yes |
| whole | whole | −466.7057 | −450.1969 | −1.207 | O–H 0.98, O–H 0.98 | O–Hf 2.25, H–Hf 2.61 | 2.01 | 0.32 | yes |
| whole | whole | −466.6870 | −450.1969 | −1.188 | O–H 0.98, O–H 0.98 | O–Hf 2.25, H–Hf 2.60 | 1.98 | 0.13 | yes |
| whole | whole | −466.6775 | −450.1969 | −1.179 | O–H 0.97, O–H 0.97 | O–Hf 2.25, H–Hf 2.61 | 2.14 | 0.17 | yes |
| whole | whole | −466.6774 | −450.1969 | −1.179 | O–H 0.98, O–H 0.98 | O–Hf 2.25, H–Hf 2.61 | 2.00 | 0.14 | yes |
| whole | whole | −466.6764 | −450.1969 | −1.178 | O–H 0.97, O–H 0.98 | O–Hf 2.25, H–Hf 2.61 | 2.05 | 0.16 | yes |
| whole | whole | −466.6728 | −450.1969 | −1.174 | O–H 0.97, O–H 0.98 | O–Hf 2.26, H–Hf 2.60 | 2.02 | 0.17 | yes |
| whole | whole | −466.6698 | −450.1969 | −1.171 | O–H 0.97, O–H 0.97 | O–Hf 2.24, H–Hf 2.61 | 2.17 | 0.14 | yes |
| whole | whole | −466.6433 | −450.1969 | −1.144 | O–H 0.97, O–H 0.98 | O–Hf 2.25, H–Hf 2.56 | 2.11 | 0.18 | yes |
| whole | whole | −466.6431 | −450.1969 | −1.144 | O–H 0.97, O–H 0.98 | O–Hf 2.25, H–Hf 2.55 | 2.13 | 0.17 | yes |
| whole | whole | −466.6401 | −450.1969 | −1.141 | O–H 0.97, O–H 0.98 | O–Hf 2.26, H–Hf 2.59 | 2.15 | 0.19 | yes |
| whole | whole | −466.6396 | −450.1969 | −1.141 | O–H 0.97, O–H 0.98 | O–Hf 2.25, H–Hf 2.58 | 2.19 | 0.18 | yes |
| whole | whole | −466.5785 | −450.1969 | −1.080 | O–H 0.97, O–H 0.97 | O–Hf 2.26, H–Hf 2.61 | 2.15 | 0.20 | yes |

### CO₂

| Started | Ended | Energy (eV) | E_slab (eV) | Adsorption energy (eV) | Its bonds (Å) | Closest contacts (Å) | Height (Å) | Face's largest move (Å) | Counts |
| --- | --- | --- | --- | --- | --- | --- | --- | --- | --- |
| whole | whole | −478.0928 | −450.1969 | −3.139 | C–O 1.30, C–O 1.30 | O–Hf 2.07, C–Mo 2.18 | 1.38 | 0.50 | yes |
| whole | whole | −478.0849 | −450.1969 | −3.131 | C–O 1.30, C–O 1.30 | O–Hf 2.07, C–Mo 2.19 | 1.38 | 0.52 | yes |
| whole | whole | −478.0407 | −450.1969 | −3.087 | C–O 1.30, C–O 1.30 | O–Hf 2.07, C–Mo 2.18 | 1.39 | 0.44 | yes |
| whole | whole | −477.3909 | −450.1969 | −2.437 | C–O 1.27, C–O 1.30 | C–Mo 2.07, O–Hf 2.19 | 1.42 | 0.38 | yes, though still falling |
| whole | whole | −477.3777 | −450.1969 | −2.424 | C–O 1.27, C–O 1.28 | O–Hf 2.09, C–Mo 2.18 | 1.37 | 0.48 | yes, though still falling |
| whole | whole | −475.6365 | −450.1969 | −0.683 | C–O 1.15, C–O 1.18 | O–Hf 2.33, C–Hf 3.13 | 2.78 | 0.16 | yes |
| whole | whole | −475.6242 | −450.1969 | −0.670 | C–O 1.15, C–O 1.18 | O–Hf 2.35, C–Hf 3.15 | 2.74 | 0.40 | yes |
| whole | whole | −475.6166 | −450.1969 | −0.663 | C–O 1.15, C–O 1.19 | O–Hf 2.28, C–Hf 2.99 | 2.75 | 0.07 | yes, though still falling |
| whole | whole | −475.6050 | −450.1969 | −0.651 | C–O 1.15, C–O 1.17 | O–Hf 2.37, C–Hf 3.16 | 2.82 | 0.15 | yes |
| whole | whole | −475.6042 | −450.1969 | −0.650 | C–O 1.15, C–O 1.18 | O–Hf 2.35, C–Hf 3.10 | 2.79 | 0.18 | yes |
| whole | whole | −475.5984 | −450.1969 | −0.645 | C–O 1.15, C–O 1.18 | O–Hf 2.36, C–Hf 3.13 | 2.78 | 0.12 | yes |
| whole | whole | −475.5942 | −450.1969 | −0.640 | C–O 1.15, C–O 1.17 | O–Hf 2.35, C–Hf 3.14 | 2.85 | 0.14 | yes |
| whole | whole | −475.5932 | −450.1969 | −0.639 | C–O 1.15, C–O 1.18 | O–Hf 2.34, C–Hf 3.12 | 2.63 | 0.21 | yes, though still falling |
| whole | whole | −475.2108 | −450.1969 | −0.257 | C–O 1.16, C–O 1.16 | O–Hf 4.03, C–Mo 4.25 | 3.33 | 0.14 | yes |

### CO

| Started | Ended | Energy (eV) | E_slab (eV) | Adsorption energy (eV) | Its bonds (Å) | Closest contacts (Å) | Height (Å) | Face's largest move (Å) | Counts |
| --- | --- | --- | --- | --- | --- | --- | --- | --- | --- |
| whole | whole | −468.6487 | −450.1969 | −2.412 | O–C 1.24 | C–Mo 1.91, O–Hf 2.19 | 1.55 | 0.55 | yes |
| whole | whole | −468.6338 | −450.1969 | −2.397 | O–C 1.24 | C–Mo 1.91, O–Hf 2.19 | 1.56 | 0.52 | yes |
| whole | whole | −468.6215 | −450.1969 | −2.385 | O–C 1.24 | C–Mo 1.90, O–Hf 2.19 | 1.54 | 0.54 | yes |
| whole | whole | −468.4345 | −450.1969 | −2.198 | O–C 1.17 | C–Mo 1.95, O–Mo 3.12 | 2.14 | 0.56 | yes |
| whole | whole | −468.4312 | −450.1969 | −2.195 | O–C 1.27 | C–Mo 1.92, O–Hf 2.15 | 1.75 | 0.73 | yes, though still falling |
| whole | whole | −468.4305 | −450.1969 | −2.194 | O–C 1.17 | C–Mo 1.95, O–Mo 3.12 | 2.16 | 0.55 | yes |
| whole | whole | −467.9907 | −450.1969 | −1.754 | O–C 1.21 | C–Mo 2.14, O–Mo 2.33 | 1.64 | 0.54 | yes |
| whole | whole | −467.9814 | −450.1969 | −1.745 | O–C 1.21 | C–Mo 2.14, O–Mo 2.34 | 1.61 | 0.54 | yes |
| whole | whole | −467.9757 | −450.1969 | −1.739 | O–C 1.21 | C–Mo 2.14, O–Mo 2.33 | 1.59 | 0.51 | yes |
| whole | whole | −467.4341 | −450.1969 | −1.198 | O–C 1.14 | C–Hf 2.26, O–Hf 3.40 | 2.62 | 0.20 | yes |
| whole | whole | −466.6607 | −450.1969 | −0.424 | O–C 1.19 | O–Hf 2.37, C–Hf 2.68 | 2.16 | 0.29 | yes, though still falling |
| whole | whole | −466.5869 | −450.1969 | −0.351 | O–C 1.18 | O–Hf 2.37, C–Hf 2.43 | 2.27 | 0.23 | yes |
| whole | whole | −466.5853 | −450.1969 | −0.349 | O–C 1.18 | O–Hf 2.32, C–Hf 2.62 | 2.23 | 0.17 | yes |
| whole | whole | −466.3693 | −450.1969 | −0.133 | O–C 1.13 | C–Ga 3.83, O–Mo 4.20 | 3.17 | 0.17 | yes |

### NH₃

| Started | Ended | Energy (eV) | E_slab (eV) | Adsorption energy (eV) | Its bonds (Å) | Closest contacts (Å) | Height (Å) | Face's largest move (Å) | Counts |
| --- | --- | --- | --- | --- | --- | --- | --- | --- | --- |
| whole | whole | −472.4839 | −450.1969 | −1.510 | N–H 1.01, N–H 1.02, N–H 1.02 | N–Hf 2.32, H–Hf 2.76 | 2.52 | 0.35 | yes |
| whole | whole | −472.4804 | −450.1969 | −1.507 | N–H 1.01, N–H 1.02, N–H 1.02 | N–Hf 2.32, H–Hf 2.80 | 2.54 | 0.33 | yes |
| whole | whole | −472.4780 | −450.1969 | −1.504 | N–H 1.01, N–H 1.02, N–H 1.02 | N–Hf 2.32, H–Hf 2.78 | 2.54 | 0.30 | yes |
| whole | whole | −472.4758 | −450.1969 | −1.502 | N–H 1.01, N–H 1.02, N–H 1.02 | N–Hf 2.32, H–Hf 2.77 | 2.52 | 0.24 | yes |
| whole | whole | −472.4750 | −450.1969 | −1.501 | N–H 1.01, N–H 1.02, N–H 1.02 | N–Hf 2.32, H–Hf 2.79 | 2.53 | 0.40 | yes |
| whole | whole | −472.4742 | −450.1969 | −1.501 | N–H 1.01, N–H 1.02, N–H 1.02 | N–Hf 2.33, H–Hf 2.76 | 2.53 | 0.26 | yes |
| whole | whole | −472.4653 | −450.1969 | −1.492 | N–H 1.01, N–H 1.02, N–H 1.02 | N–Hf 2.32, H–Hf 2.73 | 2.54 | 0.27 | yes |
| whole | whole | −472.4617 | −450.1969 | −1.488 | N–H 1.01, N–H 1.02, N–H 1.02 | N–Hf 2.31, H–Hf 2.78 | 2.57 | 0.13 | yes |
| whole | whole | −472.4593 | −450.1969 | −1.486 | N–H 1.01, N–H 1.02, N–H 1.02 | N–Hf 2.32, H–Hf 2.75 | 2.55 | 0.12 | yes |
| whole | whole | −472.4588 | −450.1969 | −1.485 | N–H 1.02, N–H 1.02, N–H 1.02 | N–Hf 2.32, H–Hf 2.80 | 2.56 | 0.14 | yes |
| whole | whole | −472.4565 | −450.1969 | −1.483 | N–H 1.01, N–H 1.02, N–H 1.02 | N–Hf 2.32, H–Hf 2.76 | 2.54 | 0.14 | yes |
| whole | whole | −472.4505 | −450.1969 | −1.477 | N–H 1.01, N–H 1.02, N–H 1.02 | N–Hf 2.32, H–Hf 2.76 | 2.53 | 0.15 | yes |
| whole | whole | −471.6545 | −450.1969 | −0.681 | N–H 1.01, N–H 1.02, N–H 1.02 | N–Mo 2.36, H–Mo 2.84 | 2.35 | 0.59 | yes |
| whole | whole | −471.6483 | −450.1969 | −0.675 | N–H 1.01, N–H 1.02, N–H 1.02 | N–Mo 2.35, H–Mo 2.84 | 2.35 | 0.59 | yes |

For the most strongly bound try, CO₂, E = −478.0928 − (−450.1969) − (−24.7570) = −3.139 eV. The whole search took 6 minutes on a machine with 60 CPU cores.

## The check in DFT

These lowest tries are run as they are in r²SCAN+rVV10, with a dipole correction, a 600 eV cutoff and a 5×4×1 mesh. Forces remain, since DFT relaxes nothing here and the held atoms never moved. For the clean slab VASP printed:

```
       N       E                     dE             d eps       ncg     rms          rms(c)
DAV:   1    -0.334859948802E+04   -0.33486E+04   -0.81758E+03 13185   0.819E+01    0.483E+02
DAV:   2    -0.117172357736E+05   -0.83686E+04   -0.16262E+05 15240   0.383E+02    0.543E+02
DAV:   3    -0.938459428648E+03    0.10779E+05   -0.75678E+04 14790   0.612E+02    0.102E+03
DAV:   4    -0.279033812794E+04   -0.18519E+04   -0.20465E+04 13530   0.318E+02    0.339E+02
DAV:   5    -0.214405958937E+04    0.64628E+03   -0.26610E+03 14655   0.162E+02    0.240E+02
DAV:   6    -0.247410379651E+04   -0.33004E+03   -0.14374E+03 13710   0.624E+01    0.271E+02
DAV:   7    -0.210491467571E+04    0.36919E+03   -0.10046E+03 13830   0.538E+01    0.191E+02
DAV:   8    -0.216254496562E+04   -0.57630E+02   -0.38008E+02 13200   0.440E+01    0.160E+02
DAV:   9    -0.225373236584E+04   -0.91187E+02   -0.16383E+03 14055   0.599E+01    0.370E+02
DAV:  10    -0.229951659427E+04   -0.45784E+02   -0.49215E+02 11940   0.304E+01    0.347E+02
DAV:  11    -0.226947368713E+04    0.30043E+02   -0.56124E+01 13845   0.146E+01    0.371E+02
DAV:  12    -0.228727298429E+04   -0.17799E+02   -0.10727E+01 13305   0.598E+00    0.370E+02
DAV:  13    -0.233464499643E+04   -0.47372E+02   -0.90029E+00 13500   0.734E+00    0.402E+02
DAV:  14    -0.226282565570E+04    0.71819E+02   -0.10553E+01 13155   0.649E+00    0.367E+02
DAV:  15    -0.232937774584E+04   -0.66552E+02   -0.98486E+00 12570   0.557E+00    0.403E+02
DAV:  16    -0.238458607546E+04   -0.55208E+02   -0.81403E+00 13485   0.658E+00    0.435E+02
DAV:  17    -0.224030127683E+04    0.14428E+03   -0.28405E+01 12420   0.910E+00    0.352E+02
DAV:  18    -0.194857593037E+04    0.29173E+03   -0.53713E+02 12705   0.275E+01    0.235E+02
DAV:  19    -0.208604614959E+04   -0.13747E+03   -0.94299E+02 13455   0.339E+01    0.376E+02
DAV:  20    -0.211820950393E+04   -0.32163E+02   -0.55110E+02 13905   0.256E+01    0.423E+02
DAV:  21    -0.212467713453E+04   -0.64676E+01   -0.10441E+02 13920   0.128E+01    0.405E+02
DAV:  22    -0.199644029635E+04    0.12824E+03   -0.13258E+02 13110   0.181E+01    0.345E+02
DAV:  23    -0.199352376494E+04    0.29165E+01   -0.46303E+01 12555   0.953E+00    0.273E+02
DAV:  24    -0.199194694003E+04    0.15768E+01   -0.37780E+01 13440   0.922E+00    0.216E+02
DAV:  25    -0.199357216281E+04   -0.16252E+01   -0.10169E+01 13740   0.571E+00    0.179E+02
DAV:  26    -0.203204909427E+04   -0.38477E+02   -0.50238E+01 13410   0.932E+00    0.164E+02
DAV:  27    -0.200463332665E+04    0.27416E+02   -0.11824E+01 11820   0.702E+00    0.158E+02
DAV:  28    -0.198543575508E+04    0.19198E+02   -0.17155E+01 11850   0.595E+00    0.160E+02
DAV:  29    -0.199794985967E+04   -0.12514E+02   -0.17098E+01 13185   0.662E+00    0.155E+02
DAV:  30    -0.199195749822E+04    0.59924E+01   -0.25889E+00 12090   0.331E+00    0.153E+02
DAV:  31    -0.199186423087E+04    0.93267E-01   -0.46829E-01 14010   0.128E+00    0.156E+02
DAV:  32    -0.199268820085E+04   -0.82397E+00   -0.11278E-01 13320   0.531E-01    0.157E+02
DAV:  33    -0.199272708455E+04   -0.38884E-01   -0.14896E-02 12765   0.208E-01    0.159E+02
DAV:  34    -0.199138303313E+04    0.13441E+01   -0.59033E-02 13380   0.410E-01    0.158E+02
DAV:  35    -0.199216098719E+04   -0.77795E+00   -0.35616E-02 12690   0.360E-01    0.158E+02
DAV:  36    -0.200460334865E+04   -0.12442E+02   -0.63080E+00 12750   0.415E+00    0.169E+02
DAV:  37    -0.200181815821E+04    0.27852E+01   -0.17248E+00 12210   0.292E+00    0.181E+02
DAV:  38    -0.199760963920E+04    0.42085E+01   -0.98213E-01 12675   0.171E+00    0.181E+02
DAV:  39    -0.199932396147E+04   -0.17143E+01   -0.13135E-01 12075   0.775E-01    0.181E+02
DAV:  40    -0.200031457046E+04   -0.99061E+00   -0.16136E-01 13335   0.693E-01    0.182E+02
DAV:  41    -0.200341214325E+04   -0.30976E+01   -0.46550E-01 12735   0.120E+00    0.182E+02
DAV:  42    -0.200741121946E+04   -0.39991E+01   -0.68269E-01 12465   0.149E+00    0.186E+02
DAV:  43    -0.200741443490E+04   -0.32154E-02   -0.15856E-01 13065   0.902E-01    0.193E+02
DAV:  44    -0.200621116125E+04    0.12033E+01   -0.70184E-02 11655   0.480E-01    0.193E+02
DAV:  45    -0.200301049532E+04    0.32007E+01   -0.21327E-01 12045   0.589E-01    0.192E+02
DAV:  46    -0.200117473757E+04    0.18358E+01   -0.13413E-01 12435   0.653E-01    0.192E+02
DAV:  47    -0.197704154478E+04    0.24133E+02   -0.30271E+01 12420   0.806E+00    0.217E+02
DAV:  48    -0.197790547399E+04   -0.86393E+00   -0.60845E+00 12675   0.492E+00    0.201E+02
DAV:  49    -0.197679139307E+04    0.11141E+01   -0.14618E+00 13215   0.231E+00    0.201E+02
DAV:  50    -0.198003533101E+04   -0.32439E+01   -0.18943E+00 12735   0.244E+00    0.203E+02
DAV:  51    -0.198647635611E+04   -0.64410E+01   -0.35412E+00 13080   0.287E+00    0.218E+02
DAV:  52    -0.201543417806E+04   -0.28958E+02   -0.28892E+01 12030   0.892E+00    0.321E+02
DAV:  53    -0.201700141007E+04   -0.15672E+01   -0.43637E+00 13185   0.415E+00    0.369E+02
DAV:  54    -0.201748412867E+04   -0.48272E+00   -0.10897E+00 13035   0.240E+00    0.371E+02
DAV:  55    -0.200898036550E+04    0.85038E+01   -0.28854E+00 12675   0.257E+00    0.370E+02
DAV:  56    -0.201553181948E+04   -0.65515E+01   -0.10605E+00 12315   0.229E+00    0.375E+02
DAV:  57    -0.204568815048E+04   -0.30156E+02   -0.12720E+01 13320   0.421E+00    0.424E+02
DAV:  58    -0.203098433123E+04    0.14704E+02   -0.29161E+00 12255   0.292E+00    0.411E+02
DAV:  59    -0.202978716650E+04    0.11972E+01   -0.44707E-01 12945   0.149E+00    0.406E+02
DAV:  60    -0.202165130610E+04    0.81359E+01   -0.10293E+00 12690   0.116E+00    0.393E+02
DAV:  61    -0.201879086762E+04    0.28604E+01   -0.57613E-01 12930   0.151E+00    0.381E+02
DAV:  62    -0.197194423078E+04    0.46847E+02   -0.13462E+02 12615   0.170E+01    0.244E+02
DAV:  63    -0.197659652872E+04   -0.46523E+01   -0.38745E+01 13680   0.106E+01    0.174E+02
DAV:  64    -0.197463425227E+04    0.19623E+01   -0.55330E+00 14160   0.359E+00    0.165E+02
DAV:  65    -0.197507439199E+04   -0.44014E+00   -0.89371E-01 13620   0.122E+00    0.167E+02
DAV:  66    -0.197552151491E+04   -0.44712E+00   -0.30209E-01 13485   0.645E-01    0.167E+02
DAV:  67    -0.198830159770E+04   -0.12780E+02   -0.14986E+01 13095   0.685E+00    0.202E+02
DAV:  68    -0.197403205901E+04    0.14270E+02   -0.11664E+01 11940   0.587E+00    0.206E+02
DAV:  69    -0.197582382486E+04   -0.17918E+01   -0.77786E+00 12885   0.636E+00    0.229E+02
DAV:  70    -0.197422874339E+04    0.15951E+01   -0.29157E+00 13365   0.382E+00    0.237E+02
DAV:  71    -0.197327828940E+04    0.95045E+00   -0.11205E+00 12915   0.215E+00    0.242E+02
DAV:  72    -0.197272655627E+04    0.55173E+00   -0.14944E+00 12930   0.233E+00    0.235E+02
DAV:  73    -0.197324344523E+04   -0.51689E+00   -0.11816E+00 13515   0.265E+00    0.233E+02
DAV:  74    -0.197298211428E+04    0.26133E+00   -0.24456E-01 12120   0.973E-01    0.230E+02
DAV:  75    -0.197315155861E+04   -0.16944E+00   -0.17111E-01 12570   0.105E+00    0.226E+02
DAV:  76    -0.197390604614E+04   -0.75449E+00   -0.11345E+00 12195   0.263E+00    0.215E+02
DAV:  77    -0.197710602148E+04   -0.32000E+01   -0.37428E+00 13035   0.416E+00    0.206E+02
DAV:  78    -0.197480645394E+04    0.22996E+01   -0.22585E+00 13230   0.369E+00    0.184E+02
DAV:  79    -0.197527757159E+04   -0.47112E+00   -0.21205E+00 12765   0.350E+00    0.165E+02
DAV:  80    -0.197623341961E+04   -0.95585E+00   -0.21952E+00 12960   0.402E+00    0.152E+02
DAV:  81    -0.197330113357E+04    0.29323E+01   -0.39614E+00 12525   0.404E+00    0.146E+02
DAV:  82    -0.197169380114E+04    0.16073E+01   -0.31015E+00 13320   0.348E+00    0.151E+02
DAV:  83    -0.197166162682E+04    0.32174E-01   -0.75443E-01 13410   0.227E+00    0.148E+02
DAV:  84    -0.197177094559E+04   -0.10932E+00   -0.27179E-01 12510   0.137E+00    0.141E+02
DAV:  85    -0.197240743047E+04   -0.63648E+00   -0.53662E-01 12330   0.138E+00    0.134E+02
DAV:  86    -0.197276096719E+04   -0.35354E+00   -0.38092E-01 13065   0.128E+00    0.131E+02
DAV:  87    -0.197112751738E+04    0.16334E+01   -0.16436E+00 12375   0.234E+00    0.121E+02
DAV:  88    -0.197202146416E+04   -0.89395E+00   -0.12324E+00 10875   0.239E+00    0.114E+02
DAV:  89    -0.197162876569E+04    0.39270E+00   -0.31400E-01 13230   0.116E+00    0.111E+02
DAV:  90    -0.197134853565E+04    0.28023E+00   -0.37920E-01 13260   0.153E+00    0.107E+02
DAV:  91    -0.197118890922E+04    0.15963E+00   -0.13001E-01 12930   0.920E-01    0.105E+02
DAV:  92    -0.197228612618E+04   -0.10972E+01   -0.11374E+00 13005   0.211E+00    0.110E+02
DAV:  93    -0.197120714017E+04    0.10790E+01   -0.53570E-01 13635   0.188E+00    0.104E+02
DAV:  94    -0.197101748638E+04    0.18965E+00   -0.31902E-01 11670   0.138E+00    0.966E+01
DAV:  95    -0.197078975787E+04    0.22773E+00   -0.17636E-01 13725   0.104E+00    0.945E+01
DAV:  96    -0.197076647650E+04    0.23281E-01   -0.59885E-02 11670   0.673E-01    0.916E+01
DAV:  97    -0.197057560132E+04    0.19088E+00   -0.13473E+00 12705   0.312E+00    0.664E+01
DAV:  98    -0.197094275930E+04   -0.36716E+00   -0.52476E-01 13260   0.183E+00    0.624E+01
DAV:  99    -0.197081804211E+04    0.12472E+00   -0.30280E-01 13215   0.141E+00    0.578E+01
DAV: 100    -0.197084896169E+04   -0.30920E-01   -0.94557E-02 12030   0.794E-01    0.523E+01
DAV: 101    -0.197058814691E+04    0.26081E+00   -0.10909E-01 13125   0.786E-01    0.466E+01
DAV: 102    -0.197003090047E+04    0.55725E+00   -0.94529E-01 13620   0.175E+00    0.405E+01
DAV: 103    -0.196992884314E+04    0.10206E+00   -0.40344E-01 12825   0.166E+00    0.284E+01
DAV: 104    -0.196959739133E+04    0.33145E+00   -0.64885E-01 10815   0.153E+00    0.208E+01
DAV: 105    -0.196959432719E+04    0.30641E-02   -0.42683E-01 12570   0.126E+00    0.121E+01
DAV: 106    -0.196965541161E+04   -0.61084E-01   -0.18624E-01 11745   0.917E-01    0.114E+01
DAV: 107    -0.196974180274E+04   -0.86391E-01   -0.54297E-01 10605   0.138E+00    0.454E+00
DAV: 108    -0.196976666988E+04   -0.24867E-01   -0.23330E-01 14040   0.104E+00    0.223E+00
DAV: 109    -0.196975643327E+04    0.10237E-01   -0.61865E-02 11190   0.710E-01    0.161E+00
DAV: 110    -0.196975660013E+04   -0.16685E-03   -0.26522E-02 11865   0.443E-01    0.153E+00
DAV: 111    -0.196976468686E+04   -0.80867E-02   -0.14293E-02 10875   0.270E-01    0.139E+00
DAV: 112    -0.196976776697E+04   -0.30801E-02   -0.20361E-02 12735   0.334E-01    0.866E-01
DAV: 113    -0.196976819078E+04   -0.42381E-03   -0.90858E-03 12930   0.330E-01    0.627E-01
DAV: 114    -0.196977211805E+04   -0.39273E-02   -0.54590E-03  9720   0.171E-01    0.396E-01
DAV: 115    -0.196977532839E+04   -0.32103E-02   -0.63667E-03  9660   0.150E-01    0.300E-01
DAV: 116    -0.196977736158E+04   -0.20332E-02   -0.38532E-03 10710   0.128E-01    0.317E-01
DAV: 117    -0.196977778246E+04   -0.42088E-03   -0.19573E-03  9030   0.107E-01    0.277E-01
DAV: 118    -0.196977865730E+04   -0.87484E-03   -0.13042E-03  8985   0.887E-02    0.255E-01
DAV: 119    -0.196977917958E+04   -0.52228E-03   -0.44892E-04  8670   0.507E-02    0.165E-01
DAV: 120    -0.196977983840E+04   -0.65882E-03   -0.29689E-04  8445   0.468E-02    0.120E-01
DAV: 121    -0.196978111570E+04   -0.12773E-02   -0.41848E-04  8940   0.479E-02    0.117E-01
DAV: 122    -0.196978211260E+04   -0.99690E-03   -0.12360E-04  7635   0.358E-02    0.801E-02
DAV: 123    -0.196978334754E+04   -0.12349E-02   -0.28654E-04  8265   0.405E-02    0.491E-02
DAV: 124    -0.196978404433E+04   -0.69679E-03   -0.16588E-04  8130   0.339E-02    0.233E-02
DAV: 125    -0.196978432248E+04   -0.27815E-03   -0.41605E-05  6720   0.242E-02    0.144E-02
DAV: 126    -0.196978439422E+04   -0.71742E-04   -0.14583E-05  5790   0.186E-02    0.138E-02
DAV: 127    -0.196978444801E+04   -0.53786E-04   -0.10082E-05  5715   0.135E-02    0.854E-03
DAV: 128    -0.196978450764E+04   -0.59633E-04   -0.10500E-05  6105   0.109E-02    0.580E-03
DAV: 129    -0.196978453379E+04   -0.26146E-04   -0.68053E-06  5595   0.917E-03
   1 F= -.19697845E+04 E0= -.19696493E+04  d E =-.270437E+00

  FREE ENERGIE OF THE ION-ELECTRON SYSTEM (eV)
  ---------------------------------------------------
  free  energy   TOTEN  =     -1969.78453379 eV

  energy  without entropy=    -1969.51409652  energy(sigma->0) =    -1969.64931515

 dipolmoment           0.000000      0.000000     -0.267249 electrons x Angstroem
```

With H₂O:

```
       N       E                     dE             d eps       ncg     rms          rms(c)
DAV:   1     0.951820827507E+04    0.95182E+04   -0.38555E+05 10140   0.176E+03
DAV:   2    -0.617945968837E+03   -0.10136E+05   -0.99287E+04 13785   0.754E+02
DAV:   3    -0.218646670414E+04   -0.15685E+04   -0.15360E+04 11220   0.285E+02
DAV:   4    -0.229936313736E+04   -0.11290E+03   -0.10937E+03 14145   0.964E+01
DAV:   5    -0.230681016837E+04   -0.74470E+01   -0.71803E+01 14535   0.183E+01
DAV:   6    -0.230784492456E+04   -0.10348E+01   -0.10014E+01 15285   0.454E+00    0.521E+02
DAV:   7    -0.200301814896E+04    0.30483E+03   -0.51862E+01 12345   0.205E+01    0.540E+02
DAV:   8    -0.210942517082E+04   -0.10641E+03   -0.16951E+02 13185   0.295E+01    0.721E+02
DAV:   9    -0.204837922036E+04    0.61046E+02   -0.12795E+03 13455   0.844E+01    0.134E+02
DAV:  10    -0.197813903059E+04    0.70240E+02   -0.37379E+02 12675   0.365E+01    0.245E+02
DAV:  11    -0.198837377415E+04   -0.10235E+02   -0.30645E+01 12195   0.111E+01    0.287E+02
DAV:  12    -0.198782441480E+04    0.54936E+00   -0.56860E+00 14370   0.383E+00    0.274E+02
DAV:  13    -0.198695432392E+04    0.87009E+00   -0.24026E+01 12405   0.827E+00    0.116E+02
DAV:  14    -0.198748698713E+04   -0.53266E+00   -0.14711E+01 13110   0.557E+00    0.116E+02
DAV:  15    -0.198795984542E+04   -0.47286E+00   -0.16820E+00 12225   0.260E+00    0.886E+01
DAV:  16    -0.198757290787E+04    0.38694E+00   -0.72354E-01 14325   0.165E+00    0.745E+01
DAV:  17    -0.198738931309E+04    0.18359E+00   -0.23554E-01 13890   0.742E-01    0.684E+01
DAV:  18    -0.198722305510E+04    0.16626E+00   -0.39126E-01 12795   0.144E+00    0.354E+01
DAV:  19    -0.198640518798E+04    0.81787E+00   -0.36482E+00 12165   0.391E+00    0.260E+01
DAV:  20    -0.198639492387E+04    0.10264E-01   -0.64531E-01 13065   0.156E+00    0.850E+00
DAV:  21    -0.198639773531E+04   -0.28114E-02   -0.89482E-02 12180   0.602E-01    0.111E+01
DAV:  22    -0.198640394282E+04   -0.62075E-02   -0.21453E-02 13230   0.255E-01    0.152E+01
DAV:  23    -0.198631168348E+04    0.92259E-01   -0.41919E-01 13710   0.116E+00    0.552E+00
DAV:  24    -0.198629458221E+04    0.17101E-01   -0.99289E-02 12630   0.588E-01    0.654E+00
DAV:  25    -0.198625706162E+04    0.37521E-01   -0.43026E-02 12735   0.380E-01    0.473E+00
DAV:  26    -0.198624409687E+04    0.12965E-01   -0.21915E-02 13185   0.287E-01    0.447E+00
DAV:  27    -0.198624261740E+04    0.14795E-02   -0.25608E-03 13245   0.102E-01    0.422E+00
DAV:  28    -0.198624374293E+04   -0.11255E-02   -0.76122E-04 11325   0.555E-02    0.472E+00
DAV:  29    -0.198621980061E+04    0.23942E-01   -0.13702E-02 11655   0.226E-01    0.388E+00
DAV:  30    -0.198618824963E+04    0.31551E-01   -0.44416E-02 11745   0.392E-01    0.287E+00
DAV:  31    -0.198618599646E+04    0.22532E-02   -0.72572E-03 12765   0.178E-01    0.216E+00
DAV:  32    -0.198618375459E+04    0.22419E-02   -0.18046E-03 11700   0.747E-02    0.230E+00
DAV:  33    -0.198618402600E+04   -0.27141E-03   -0.11843E-03 10710   0.600E-02    0.243E+00
DAV:  34    -0.198617837981E+04    0.56462E-02   -0.12533E-02 13065   0.187E-01    0.465E+00
DAV:  35    -0.198617710722E+04    0.12726E-02   -0.12475E-03 11835   0.766E-02    0.457E+00
DAV:  36    -0.198616928456E+04    0.78227E-02   -0.22445E-03 12015   0.848E-02    0.455E+00
DAV:  37    -0.198615500354E+04    0.14281E-01   -0.10130E-02 11385   0.188E-01    0.297E+00
DAV:  38    -0.198615028976E+04    0.47138E-02   -0.38170E-03 13215   0.107E-01    0.136E+00
DAV:  39    -0.198614974293E+04    0.54683E-03   -0.35370E-04  9540   0.414E-02    0.147E+00
DAV:  40    -0.198614700688E+04    0.27361E-02   -0.31591E-03  9630   0.910E-02    0.122E+00
DAV:  41    -0.198614197941E+04    0.50275E-02   -0.25065E-03 11610   0.892E-02    0.149E+00
DAV:  42    -0.198613856190E+04    0.34175E-02   -0.16268E-03 11835   0.725E-02    0.119E+00
DAV:  43    -0.198613624335E+04    0.23185E-02   -0.12671E-03 11865   0.613E-02    0.120E+00
DAV:  44    -0.198613513515E+04    0.11082E-02   -0.62156E-04 11910   0.519E-02    0.110E+00
DAV:  45    -0.198613272295E+04    0.24122E-02   -0.12316E-03  9270   0.628E-02    0.143E+00
DAV:  46    -0.198613185523E+04    0.86772E-03   -0.17304E-03 12225   0.752E-02    0.117E+00
DAV:  47    -0.198613205235E+04   -0.19712E-03   -0.32444E-04  8985   0.473E-02    0.856E-01
DAV:  48    -0.198613218045E+04   -0.12809E-03   -0.15843E-04  7800   0.344E-02    0.102E+00
DAV:  49    -0.198613246441E+04   -0.28396E-03   -0.22829E-04  8955   0.396E-02    0.815E-01
DAV:  50    -0.198613374791E+04   -0.12835E-02   -0.49362E-04 11085   0.597E-02    0.603E-01
DAV:  51    -0.198613499865E+04   -0.12507E-02   -0.15252E-04  7920   0.376E-02    0.399E-01
DAV:  52    -0.198613630910E+04   -0.13105E-02   -0.18211E-04  8400   0.352E-02    0.373E-01
DAV:  53    -0.198613705019E+04   -0.74109E-03   -0.50656E-05  6555   0.278E-02    0.415E-01
DAV:  54    -0.198613802904E+04   -0.97885E-03   -0.13715E-04  7845   0.304E-02    0.390E-01
DAV:  55    -0.198613838513E+04   -0.35609E-03   -0.28891E-05  5970   0.244E-02    0.361E-01
DAV:  56    -0.198613895744E+04   -0.57231E-03   -0.11927E-04  7650   0.235E-02    0.313E-01
DAV:  57    -0.198613903285E+04   -0.75409E-04   -0.19463E-05  5640   0.205E-02    0.225E-01
DAV:  58    -0.198613924152E+04   -0.20867E-03   -0.14868E-05  5970   0.119E-02    0.211E-01
DAV:  59    -0.198613954266E+04   -0.30114E-03   -0.20078E-05  6240   0.138E-02    0.171E-01
DAV:  60    -0.198614002328E+04   -0.48062E-03   -0.95326E-05  7860   0.169E-02    0.967E-02
DAV:  61    -0.198614015381E+04   -0.13054E-03   -0.11813E-05  5925   0.128E-02    0.646E-02
DAV:  62    -0.198614026268E+04   -0.10887E-03   -0.17029E-05  6060   0.980E-03    0.447E-02
DAV:  63    -0.198614034380E+04   -0.81122E-04   -0.13908E-05  5985   0.117E-02    0.442E-02
DAV:  64    -0.198614034955E+04   -0.57516E-05   -0.74009E-06  4905   0.725E-03
   1 F= -.19861403E+04 E0= -.19860019E+04  d E =-.276922E+00

  FREE ENERGIE OF THE ION-ELECTRON SYSTEM (eV)
  ---------------------------------------------------
  free  energy   TOTEN  =     -1986.14034955 eV

  energy  without entropy=    -1985.86342753  energy(sigma->0) =    -1986.00188854

 dipolmoment           0.000000      0.000000     -0.343105 electrons x Angstroem

 POSITION                                       TOTAL-FORCE (eV/Angst)
 -----------------------------------------------------------------------------------
      3.87126      0.77493     18.27856        -0.049083     -0.041846      0.019864
      2.32623      0.66235     18.23493         0.004771     -0.047267     -0.037035
      3.05320      1.30548     18.33524         0.087442      0.073627     -0.029733
      0.82545      9.02446     15.65706        -0.000109     -0.054209     -0.194277
      0.78070      3.69605     15.65461        -0.037685      0.063606     -0.183475
      5.38835      1.07047     15.66954         0.067495     -0.066516     -0.101941
      5.37703      6.37633     15.53748        -0.006610      0.016425      0.303309
      0.76957      1.08948     10.38642         0.062589     -0.084246      0.213041
      0.77286      6.40358     10.38680         0.098210     -0.060045      0.299090
      5.36004      9.05962     10.38874         0.085951     -0.057419      0.447788
      5.35709      3.74582     10.39049         0.083881     -0.077880      0.419779
      7.67341     10.38077     10.39060        -0.391228      0.051328      0.330790
      7.66992      5.06663     10.39076        -0.333037      0.066903      0.317960
      3.08580      7.72437     10.39219        -0.078501     -0.002476      0.368728
      3.08252      2.41014     10.39221        -0.060277      0.000761      0.301523
      0.77460      9.04628     10.39267         0.149491      0.040646      0.259173
      0.77125      3.73207     10.39268         0.100801      0.102050      0.235206
      5.35832      6.38839     10.39524         0.119186      0.101619      0.258096
      5.35463      1.07426     10.39620         0.157778      0.054192      0.251457
      0.78610      6.35887     15.38614        -0.044393      0.078469      0.232231
      0.81780      1.04395     15.31867        -0.069936      0.094196      0.223702
      5.39336      9.03375     15.65459         0.000755      0.004392      0.083627
      5.35280      3.72266     15.59841         0.059233      0.045916     -0.004949
      0.02193     10.40278      7.88703         0.033087     -0.079108     -0.220015
      0.01834      5.08820      7.88724         0.028313     -0.087945     -0.212508
      4.60523      7.74746      7.88961         0.021522     -0.114472     -0.235720
      4.60300      2.43460      7.89242         0.004579     -0.121277     -0.236255
      1.56157      2.40813      7.88525        -0.031169      0.057056     -0.191750
      1.56527      7.72175      7.88580        -0.044727      0.076228     -0.197345
      6.15009      5.06691      7.88710        -0.055459      0.086633     -0.198260
      6.15359     10.38046      7.88677        -0.046942      0.094873     -0.192615
      7.66785      7.73196      8.77814        -0.068456      0.023174      0.414937
      7.66425      2.41787      8.77937        -0.052483      0.022592      0.424989
      3.08387     10.38960      8.77915        -0.003155     -0.055881      0.421814
      3.08031      5.07566      8.78104        -0.009998     -0.043235      0.441970
      7.63214      7.72050     11.87245         0.116625     -0.083061     -0.707654
      7.62987      2.40569     11.87307         0.144243     -0.080275     -0.726398
      3.04821     10.37822     11.87673         0.076571      0.071502     -0.593842
      3.04420      5.06410     11.87721         0.097518      0.048341     -0.699884
      1.55348      2.39329     13.02830         0.179829      0.243450     -0.059256
      1.56480      7.68618     13.06989         0.159874      0.357364     -0.064797
      6.12425     10.32291     13.14335         0.083785      0.373680     -0.090501
      6.12364      5.00719     13.11989         0.152751      0.310323     -0.168726
      9.14822      5.08729     13.06950        -0.197478     -0.358656     -0.066364
      9.14261     10.39365     13.05617        -0.099142     -0.338240     -0.063657
      4.59537      7.76668     13.14167        -0.214158     -0.319388     -0.280239
      4.60099      2.44400     13.12733        -0.206224     -0.381495     -0.096912
      7.62541      7.79118     14.69831        -0.033829      0.138771      0.146616
      7.60351      2.48055     14.69602        -0.143716      0.093558      0.186468
      3.18496     10.24630     14.70253         0.168358     -0.134669      0.163457
      3.11628      4.97718     14.70189         0.142146     -0.239078      0.100786
      7.74334     10.43546     16.21793        -0.139310      0.016487     -0.254294
      7.67822      5.13671     16.23775         0.079578     -0.066606     -0.312550
      3.04047      2.27401     16.29789        -0.103616      0.122541     -0.138546
      3.07900      7.60029     16.25069        -0.045641      0.064584     -0.306905
 -----------------------------------------------------------------------------------
    total drift:                               -0.002648      0.009367     -0.003510
```

For H₂O alone:

```
  FREE ENERGIE OF THE ION-ELECTRON SYSTEM (eV)
  ---------------------------------------------------
  free  energy   TOTEN  =       -15.06444121 eV

  energy  without entropy=      -15.06444121  energy(sigma->0) =      -15.06444121
```

So E = −1986.0019 − (−1969.6493) − (−15.0644) = −1.288 eV, against PET-MAD's −1.214. The largest force on the molecule's atoms is 0.12 eV/Å.

## Result

| Molecule | PET-MAD (eV) | DFT at that geometry, where checked (eV) | Closest contacts (Å) |
| --- | --- | --- | --- |
| CO₂ | −3.14 |  | O–Hf 2.07, C–Mo 2.18 |
| H₂O, split | −2.91 |  | O–Hf 1.89, H–Mo 1.90 |
| CO | −2.41 |  | C–Mo 1.91, O–Hf 2.19 |
| NH₃ | −1.51 |  | N–Hf 2.32, H–Hf 2.76 |
| H₂O | −1.21 | −1.29 | O–Hf 2.26, H–Hf 2.62 |

DFT differs from PET-MAD by −0.07 eV. The largest in size, 0.07 eV, is taken as PET-MAD's error bar for the molecules that were checked.

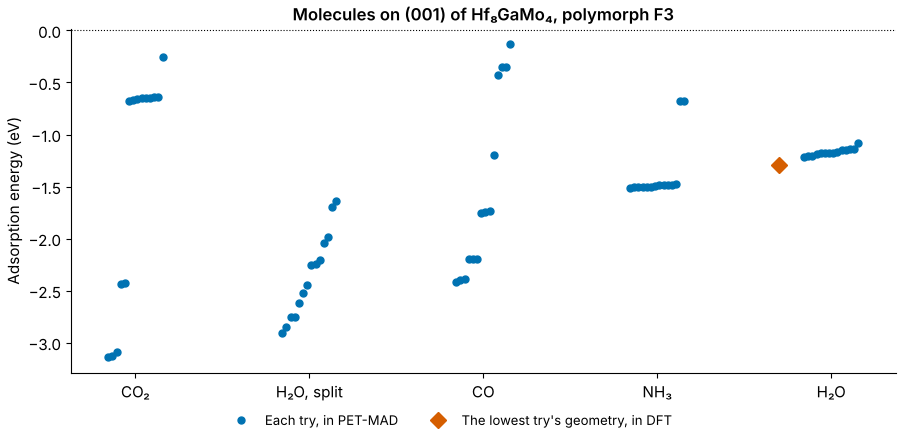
The adsorption energy at the end of each try that counts. Below zero the molecule is bound.

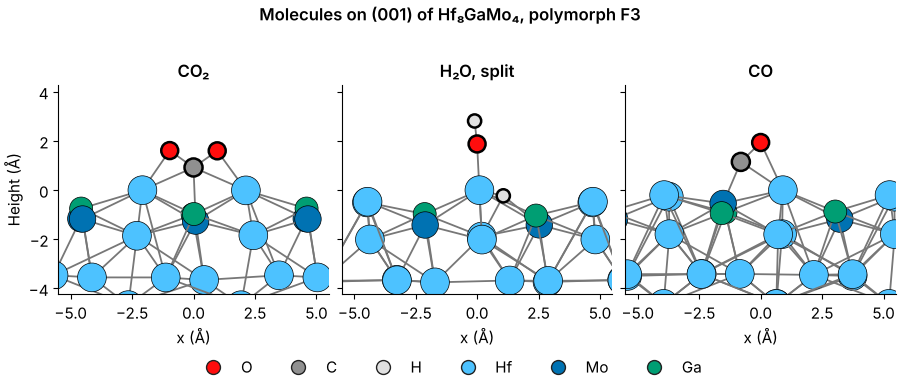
The geometries of the most strongly bound molecules in PET-MAD, seen along y, with a slice of the slab 7.2 Å deep. The molecule's atoms have heavy outlines and are drawn in front, and heights are from the face's outermost atom, which can lie outside the slice.

## Limits

These are static energies at 0 K for one molecule in each cell, with no zero-point energy or entropy. No barrier to splitting was calculated, and a search from random starts can miss the lowest site. Molecules with a spin, such as O₂, were left out, as PET-MAD has none. Spin–orbit coupling is left out, though it is strong in Hf.

## Warnings and later runs

These are from the report's output for this calculation, and apply here too.

PET-MAD usually overbinds CO₂. On other faces, DFT bound it more weakly in 95% of 257 checks, by a median of 0.15 eV, or 28%.
